# The orderings of MnAg2B12O21 on framework F3

The nominal charges in MnAg2B12O21 are Mn +2, Ag +2, B +3 and O -2. This lists ways in which its elements can be arranged on one framework, each relaxed, atoms and cell together. These energies come from a learned interatomic potential, not from DFT, and are for static structures at zero pressure.

Framework F3 was taken from state S10. In its cell of 36 atoms, Mn and Ag share sites, which gives 3 arrangements. With the shared sites taken as alike it has space group P1, and 1 symmetry operations map the cell on itself. Symmetry leaves 3 distinct ones, and all were relaxed.

The mean cell, in Å and degrees: a 6.715, b 7.417, c 8.319, α 110.8, β 95.8, γ 88.4
Its other atoms, in fractional coordinates:
B 0.106 0.367 0.613
B 0.713 0.277 0.163
B 0.401 0.721 0.132
B 0.151 0.800 0.348
B 0.792 0.225 0.619
B 0.591 0.242 0.859
B 0.904 0.570 0.369
B 0.301 0.662 0.824
B 0.632 0.758 0.947
B 0.085 0.781 0.621
B 0.367 0.188 0.034
B 0.952 0.105 0.345
O 0.954 0.343 0.709
O 0.740 0.292 0.991
O 0.262 0.652 0.992
O 0.039 0.613 0.274
O 0.803 0.794 0.914
O 0.200 0.145 0.061
O 0.152 0.812 0.796
O 0.861 0.132 0.183
O 0.747 0.450 0.303
O 0.262 0.487 0.684
O 0.351 0.773 0.295
O 0.626 0.217 0.694
O 0.933 0.652 0.546
O 0.498 0.728 0.826
O 0.401 0.214 0.885
O 0.788 0.116 0.453
O 0.173 0.871 0.536
O 0.592 0.745 0.102
O 0.510 0.210 0.161
O 0.101 0.256 0.442
O 0.048 0.931 0.281
The shared sites:
1 0.004 0.966 0.995
2 0.422 0.136 0.380
3 0.975 0.506 0.002

Each line gives the elements on the shared sites in that order, the space group before relaxing if it isn't P1, the number of arrangements that symmetry makes the same as this one, the relaxed volume in Å³/atom, and the energy in meV per atom above the lowest state of MnAg2B12O21 that the search found. 

Ag Ag Mn, ×1, 10.48, +29.4
Mn Ag Ag, ×1, 10.73, +14.7
Ag Mn Ag, ×1, 10.65, +45.5

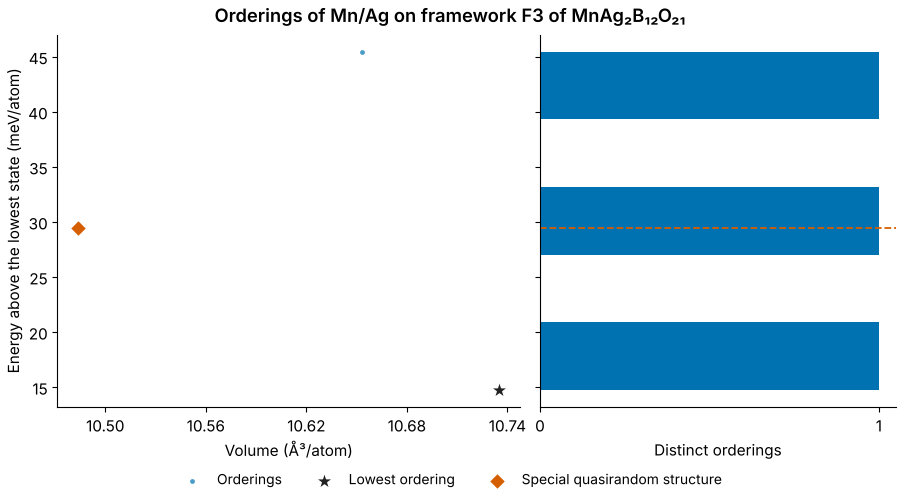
The 3 distinct orderings of Mn/Ag in the 36-atom cell of framework F3 lie from +14.7 to +45.5 meV/atom once relaxed. The special quasirandom structure lies at +29.4. The mean over all arrangements is +29.9.
